# Bound pairs of defects: ZnSb12O19, polymorph S1

The nominal charges in ZnSb12O19 are Zn +2, Sb +3 and O -2.

Defects of opposite charge attract, and two antisites that undo each other can sit side by side. So the cheapest neutral exchanges or pairs of vacancies were put in one cell and relaxed, the first on its chosen site and the second on the nearest site of its kind. A vacancy near its own interstitial wasn't tried. Such a pair may heal, but where it doesn't it can be much cheaper than the two apart. Such a cell is neutral, but its dipole still meets its images. That is taken away as for two point charges, of the size that the two have when apart, in the static permittivity, and half of it joins the error bar, taken at their nominal charges if those are larger.

The supercell of 64 atoms, the settings of VASP's r²SCAN+rVV10, the formation energy and the crystal's chemical potentials are those of the native point defects. There the perfect cell's energy was −940.9653 eV, and HSE06's band edges gave E_v = 3.575 eV and a gap of 3.62 eV.

## The Sb-on-Zn antisite with the Zn-on-Sb antisite

The two sites are 3.23 Å apart in the perfect crystal. VASP printed this energy after each step of the relaxation, in eV, and then these last iterations.

```
   1 F= -.93597355E+03 E0= -.93597355E+03  d E =-.643931E-25
   1 F= -.93815793E+03 E0= -.93815793E+03  d E =-.938158E+03
   2 F= -.93888601E+03 E0= -.93888601E+03  d E =-.938886E+03
   3 F= -.93917529E+03 E0= -.93917529E+03  d E =-.939175E+03
   4 F= -.93937911E+03 E0= -.93937911E+03  d E =-.939379E+03
   5 F= -.93947337E+03 E0= -.93947337E+03  d E =-.939473E+03
   6 F= -.93953640E+03 E0= -.93953640E+03  d E =-.939536E+03
   7 F= -.93956682E+03 E0= -.93956682E+03  d E =-.939567E+03
   8 F= -.93960654E+03 E0= -.93960654E+03  d E =-.939607E+03
   9 F= -.93962283E+03 E0= -.93962283E+03  d E =-.939623E+03
  10 F= -.93963787E+03 E0= -.93963787E+03  d E =-.939638E+03
  11 F= -.93964428E+03 E0= -.93964428E+03  d E =-.939644E+03
  12 F= -.93965321E+03 E0= -.93965321E+03  d E =-.939653E+03
  13 F= -.93965707E+03 E0= -.93965707E+03  d E =-.939657E+03
  14 F= -.93966240E+03 E0= -.93966240E+03  d E =-.939662E+03
  15 F= -.93966622E+03 E0= -.93966622E+03  d E =-.939666E+03
  16 F= -.93967338E+03 E0= -.93967338E+03  d E =-.939673E+03
  17 F= -.93968213E+03 E0= -.93968213E+03  d E =-.939682E+03
  18 F= -.93968890E+03 E0= -.93968890E+03  d E =-.939689E+03
  19 F= -.93972226E+03 E0= -.93972226E+03  d E =-.939722E+03
  20 F= -.93976263E+03 E0= -.93976263E+03  d E =-.939763E+03
  21 F= -.93958529E+03 E0= -.93958529E+03  d E =-.939585E+03
  22 F= -.93982926E+03 E0= -.93982926E+03  d E =-.939829E+03
  23 F= -.93987154E+03 E0= -.93987154E+03  d E =-.939872E+03
  24 F= -.93989094E+03 E0= -.93989094E+03  d E =-.939891E+03
  25 F= -.93991439E+03 E0= -.93991439E+03  d E =-.939914E+03
  26 F= -.93991601E+03 E0= -.93991601E+03  d E =-.939916E+03
  27 F= -.93993719E+03 E0= -.93993719E+03  d E =-.939937E+03
  28 F= -.93993569E+03 E0= -.93993569E+03  d E =-.939936E+03
  29 F= -.93995077E+03 E0= -.93995077E+03  d E =-.939951E+03
  30 F= -.93995190E+03 E0= -.93995190E+03  d E =-.939952E+03
  31 F= -.93996395E+03 E0= -.93996395E+03  d E =-.939964E+03
  32 F= -.93996879E+03 E0= -.93996879E+03  d E =-.939969E+03
  33 F= -.93997833E+03 E0= -.93997833E+03  d E =-.939978E+03
  34 F= -.93998393E+03 E0= -.93998393E+03  d E =-.939984E+03
  35 F= -.93999064E+03 E0= -.93999064E+03  d E =-.939991E+03
  36 F= -.93999595E+03 E0= -.93999595E+03  d E =-.939996E+03
  37 F= -.93999935E+03 E0= -.93999935E+03  d E =-.939999E+03
  38 F= -.94000219E+03 E0= -.94000219E+03  d E =-.940002E+03
  39 F= -.94000407E+03 E0= -.94000407E+03  d E =-.940004E+03
   1 F= -.94000597E+03 E0= -.94000597E+03  d E =-.167303E-16

       N       E                     dE             d eps       ncg     rms          rms(c)
...
DAV:   4    -0.940006695764E+03    0.59584E-02   -0.14538E-01   560   0.145E+00    0.356E-01
DAV:   5    -0.940006647754E+03    0.48010E-04   -0.27528E-02   560   0.728E-01    0.296E-01
DAV:   6    -0.940006227388E+03    0.42037E-03   -0.98284E-03   568   0.388E-01    0.136E-01
DAV:   7    -0.940006081374E+03    0.14601E-03   -0.10414E-03   432   0.130E-01    0.102E-01
DAV:   8    -0.940005931527E+03    0.14985E-03   -0.86252E-04   392   0.183E-01    0.389E-02
DAV:   9    -0.940005969334E+03   -0.37807E-04   -0.86302E-04   416   0.111E-01
   1 F= -.94000597E+03 E0= -.94000597E+03  d E =-.167303E-16

  free  energy   TOTEN  =      -940.00596933 eV
  energy  without entropy=     -940.00596933  energy(sigma->0) =     -940.00596933
```

With the other k-point the same atoms gave this.

```
   1 F= -.93983744E+03 E0= -.93983744E+03  d E =-.706466E-26
```

Among the native defects, the two relaxed states gave these values.

| State | E_defect − E_perfect (eV) | Far atoms' constant (V) | E_corr (eV) | E_f against the pure elements, at E_F = 0 (eV) |
|---|---|---|---|---|
| Sb-on-Zn antisite at +1 | −22.109 | −0.225 | 0.349 | −1.20 |
| Zn-on-Sb antisite at −1 | 22.329 | 0.158 | 0.282 | 2.06 |

The pair's cell lies −940.0060 − (−940.9653) = 0.959 eV from the perfect one, and its largest force ended at 0.046 eV/Å. The relaxation and the second sampling of k took 35 min of wall time on 16 CPU cores. Far apart the two are cheapest at charges +1 and −1, where they cost (−22.109) + (0.349) + (22.329) + (0.282) = 0.851 eV, counting each one's difference and its correction. Two such point charges attract by 0.300 eV among their images and by 0.283 eV alone, so +0.018 eV is added to the pair's cell. Their binding energy is 0.851 − (0.977) = −0.13 ± 0.12 eV, where a positive value means that they attract. The error bar covers the k-points, the corrections and the three relaxations, and leaves out strain between images and the functional. An exchange adds and removes nothing, so the pair costs 0.98 eV under any conditions.

## The O vacancy with the Zn vacancy

The two sites are 4.42 Å apart in the perfect crystal. VASP printed this energy after each step of the relaxation, in eV, and then these last iterations.

```
   1 F= -.91818732E+03 E0= -.91818732E+03  d E =-.129959E-16
   1 F= -.92012537E+03 E0= -.92012537E+03  d E =-.920125E+03
   2 F= -.92136237E+03 E0= -.92136237E+03  d E =-.921362E+03
   3 F= -.92184471E+03 E0= -.92184471E+03  d E =-.921845E+03
   4 F= -.92166107E+03 E0= -.92166107E+03  d E =-.921661E+03
   5 F= -.92210848E+03 E0= -.92210848E+03  d E =-.922108E+03
   6 F= -.92235930E+03 E0= -.92235930E+03  d E =-.922359E+03
   7 F= -.92239725E+03 E0= -.92239725E+03  d E =-.922397E+03
   8 F= -.92250805E+03 E0= -.92250805E+03  d E =-.922508E+03
   9 F= -.92251466E+03 E0= -.92251466E+03  d E =-.922515E+03
  10 F= -.92261036E+03 E0= -.92261036E+03  d E =-.922610E+03
  11 F= -.92261776E+03 E0= -.92261776E+03  d E =-.922618E+03
  12 F= -.92267578E+03 E0= -.92267578E+03  d E =-.922676E+03
  13 F= -.92267255E+03 E0= -.92267255E+03  d E =-.922673E+03
  14 F= -.92271456E+03 E0= -.92271456E+03  d E =-.922715E+03
  15 F= -.92269826E+03 E0= -.92269826E+03  d E =-.922698E+03
  16 F= -.92273494E+03 E0= -.92273494E+03  d E =-.922735E+03
  17 F= -.92271952E+03 E0= -.92271952E+03  d E =-.922720E+03
  18 F= -.92274578E+03 E0= -.92274578E+03  d E =-.922746E+03
  19 F= -.92273388E+03 E0= -.92273388E+03  d E =-.922734E+03
  20 F= -.92274958E+03 E0= -.92274958E+03  d E =-.922750E+03
  21 F= -.92274731E+03 E0= -.92274731E+03  d E =-.922747E+03
  22 F= -.92275133E+03 E0= -.92275133E+03  d E =-.922751E+03
   1 F= -.92275151E+03 E0= -.92275151E+03  d E =-.261153E-19

       N       E                     dE             d eps       ncg     rms          rms(c)
...
DAV:   2    -0.922808013162E+03    0.80896E-01   -0.43009E-01   392   0.195E+00    0.115E+00
DAV:   3    -0.922752277679E+03    0.55735E-01   -0.11490E-01   440   0.137E+00    0.423E-01
DAV:   4    -0.922752340234E+03   -0.62555E-04   -0.81101E-02   480   0.818E-01    0.313E-01
DAV:   5    -0.922751481054E+03    0.85918E-03   -0.15090E-02   536   0.483E-01    0.155E-01
DAV:   6    -0.922751545126E+03   -0.64071E-04   -0.27279E-03   536   0.241E-01    0.969E-02
DAV:   7    -0.922751506000E+03    0.39125E-04   -0.19458E-04   240   0.676E-02
   1 F= -.92275151E+03 E0= -.92275151E+03  d E =-.261153E-19

  free  energy   TOTEN  =      -922.75150600 eV
  energy  without entropy=     -922.75150600  energy(sigma->0) =     -922.75150600
```

With the other k-point the same atoms gave this.

```
   1 F= -.92258925E+03 E0= -.92258925E+03  d E =-.134119E-25
```

Among the native defects, the two relaxed states gave these values.

| State | E_defect − E_perfect (eV) | Far atoms' constant (V) | E_corr (eV) | E_f against the pure elements, at E_F = 0 (eV) |
|---|---|---|---|---|
| O vacancy at +2 | −2.701 | 0.144 | 0.206 | −1.02 |
| Zn vacancy at −2 | 21.538 | −0.096 | 0.302 | 6.13 |

The pair's cell lies −922.7515 − (−940.9653) = 18.214 eV from the perfect one, and its largest force ended at 0.074 eV/Å. The relaxation and the second sampling of k took 15 min of wall time on 16 CPU cores. Far apart the two are cheapest at charges +2 and −2, where they cost (−2.701) + (0.206) + (21.538) + (0.302) = 19.344 eV, counting each one's difference and its correction. Two such point charges attract by 1.168 eV among their images and by 0.936 eV alone, so +0.233 eV is added to the pair's cell. Their binding energy is 19.344 − (18.447) = 0.90 ± 0.41 eV, where a positive value means that they attract. The error bar covers the k-points, the corrections and the three relaxations, and leaves out strain between images and the functional. With the removed atoms returned to their reservoirs, the pair costs 0.89 eV when Sb-rich and 0.89 eV when Sb-poor.

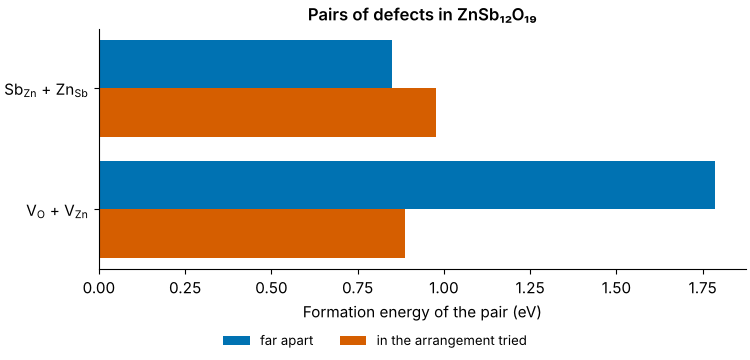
Each neutral pair's formation energy with its two defects far apart, and with the second on the nearest site of its kind to the first one's chosen site, which needn't be the closest pair in the crystal. The difference is their binding energy. A subscript is the site.

One arrangement of each pair was tried: the first defect on its chosen site, and the second on the nearest to that, which needn't be its own best. Another may bind more strongly.
